# The orderings of KRb4Mg9Au4H27 on framework F1

The nominal charges in KRb4Mg9Au4H27 are K +1, Rb +1, Mg +2, Au +1 and H -1. This lists ways in which its elements can be arranged on one framework, each relaxed, atoms and cell together. These energies come from a learned interatomic potential, not from DFT, and are for static structures at zero pressure.

Framework F1 was taken from state S1. In its cell of 45 atoms, K, Rb and Au share sites, which gives 630 arrangements. With the shared sites taken as alike it has space group P1, and 1 symmetry operations map the cell on itself. Symmetry leaves 630 distinct ones, and all were relaxed. In 624 the atoms left the framework as they relaxed. Most random orderings don't keep this framework.

The mean cell, in Å and degrees: a 8.710, b 9.451, c 9.598, α 106.0, β 117.0, γ 92.2
Its other atoms, in fractional coordinates:
Mg 0.545 0.885 0.018
Mg 0.879 0.881 0.017
Mg 0.215 0.885 0.020
Mg 0.812 0.724 0.229
Mg 0.151 0.731 0.239
Mg 0.486 0.728 0.239
Mg 0.183 0.785 0.619
Mg 0.500 0.719 0.619
Mg 0.841 0.793 0.626
H 0.699 0.738 0.004
H 0.451 0.485 0.542
H 0.744 0.021 0.068
H 0.039 0.738 0.009
H 0.824 0.588 0.641
H 0.064 0.016 0.042
H 0.371 0.741 0.011
H 0.156 0.286 0.406
H 0.400 0.020 0.052
H 0.965 0.598 0.207
H 0.952 0.301 0.931
H 0.995 0.878 0.251
H 0.289 0.595 0.192
H 0.644 0.258 0.357
H 0.334 0.880 0.254
H 0.626 0.590 0.200
H 0.402 0.305 0.940
H 0.664 0.876 0.253
H 0.433 0.835 0.780
H 0.089 0.554 0.544
H 0.290 0.797 0.480
H 0.743 0.815 0.775
H 0.825 0.998 0.613
H 0.591 0.754 0.475
H 0.089 0.808 0.774
H 0.175 0.000 0.628
H 0.933 0.778 0.473
The shared sites:
1 0.460 0.137 0.534
2 0.729 0.425 0.494
3 0.248 0.479 0.520
4 0.291 0.299 0.176
5 0.925 0.114 0.428
6 0.290 0.148 0.792
7 0.132 0.485 0.827
8 0.772 0.325 0.122
9 0.897 0.145 0.781

Each line gives the elements on the shared sites in that order, the space group before relaxing if it isn't P1, the number of arrangements that symmetry makes the same as this one, the relaxed volume in Å³/atom, and the energy in meV per atom above the lowest state of KRb4Mg9Au4H27 that the search found. These are the 100 lowest of the 630, in no order.

Rb K Au Rb Au Au Rb Rb Au, ×1, 14.74, +19.3, left the framework
Rb Au Au Rb K Rb Rb Au Au, ×1, 14.98, +18.9, left the framework
K Au Au Rb Rb Rb Au Rb Au, ×1, 14.56, +10.2, left the framework
Rb Au Au Au Rb Au Rb K Rb, ×1, 16.69, +24.6, left the framework
Rb Au Au Rb Rb Au K Rb Au, ×1, 14.76, +1.0
Rb Rb Au K Au Au Rb Rb Au, ×1, 14.69, +18.3, left the framework
K Au Rb Rb Rb Au Rb Au Au, ×1, 15.31, +25.1, left the framework
Rb Rb Au Rb Au Au Rb Au K, ×1, 15.81, +21.9, left the framework
Au Au Rb Rb Rb Au K Rb Au, ×1, 14.77, +24.6, left the framework
Rb Au Au Rb Rb Rb Au K Au, ×1, 14.60, +10.5, left the framework
K Au Au Rb Rb Au Rb Rb Au, ×1, 14.82, +3.6
Rb Rb Au Au Rb Au Rb K Au, ×1, 15.47, +17.4, left the framework
Au Au Rb Rb Rb Au Rb K Au, ×1, 14.79, +21.5, left the framework
Rb Rb Au K Au Rb Au Rb Au, ×1, 14.23, +24.9, left the framework
Au Rb Au Rb Rb K Au Rb Au, ×1, 15.79, +22.4, left the framework
Rb Au Au Au Rb Au K Rb Rb, ×1, 14.80, +23.6, left the framework
Rb Au Au Rb Rb Au Rb K Au, ×1, 14.76, +2.5
K Au Au Au Rb Rb Au Rb Rb, ×1, 14.76, +22.5, left the framework
Rb Au Rb Rb Rb Au K Au Au, ×1, 15.24, +23.6, left the framework
Rb K Au Au Au Au Rb Rb Rb, ×1, 14.65, +16.4, left the framework
Rb Au Rb Rb K Au Rb Au Au, ×1, 14.63, +14.5, left the framework
Rb Au Rb K Au Au Au Rb Rb, ×1, 14.78, +20.6, left the framework
Rb Au Au Au K Au Rb Rb Rb, ×1, 15.14, +25.2, left the framework
Rb Au Au Rb K Rb Au Rb Au, ×1, 14.62, +10.6, left the framework
Rb Au Au Au Rb K Rb Rb Au, ×1, 15.27, +23.2, left the framework
K Au Au Rb Rb Rb Rb Au Au, ×1, 14.98, +19.2, left the framework
Au Au Rb Rb K Au Rb Rb Au, ×1, 14.77, +22.0, left the framework
Rb Rb Au Au K Au Rb Rb Au, ×1, 15.40, +19.1, left the framework
Au Rb Au Rb Rb Au Au K Rb, ×1, 14.93, +20.8, left the framework
Rb Au Rb Au Rb K Rb Au Au, ×1, 15.74, +25.7, left the framework
Rb Rb Rb K Au Au Au Rb Au, ×1, 16.51, +23.9, left the framework
Rb Au Au Rb K Au Rb Rb Au, ×1, 14.77, 0.0
Rb Au Au Rb Rb Rb K Au Au, ×1, 14.94, +15.7, left the framework
Au Rb Au Rb K Au Rb Au Rb, ×1, 16.16, +25.6, left the framework
Rb Rb Au K Au Rb Rb Au Au, ×1, 14.88, +22.1, left the framework
Rb Au K Rb Au Au Au Rb Rb, ×1, 14.98, +24.2, left the framework
Rb Au Au Au Au Rb K Rb Rb, ×1, 16.17, +22.3, left the framework
Rb Au Au K Rb Au Au Rb Rb, ×1, 14.72, +15.9, left the framework
K Au Au Au Au Rb Rb Rb Rb, ×1, 16.12, +23.4, left the framework
Rb Rb K Rb Au Au Au Rb Au, ×1, 16.44, +24.8, left the framework
Rb K Au Au Rb Au Au Rb Rb, ×1, 14.81, +20.2, left the framework
K Au Rb Rb Au Rb Rb Au Au, ×1, 15.74, +25.1, left the framework
K Au Rb Rb Au Au Rb Rb Au, ×1, 14.63, +22.8, left the framework
Au Rb Au K Rb Rb Au Rb Au, ×1, 15.74, +25.4, left the framework
Rb Au Rb Rb Au Au Rb K Au, ×1, 14.73, +23.9, left the framework
Rb Rb Au K Rb Au Rb Au Au, ×1, 15.27, +18.0, left the framework
Rb Au Rb Rb Au Au K Rb Au, ×1, 14.81, +24.2, left the framework
Au Rb Au K Rb Au Rb Rb Au, ×1, 14.57, +13.3, left the framework
Rb Au Au K Rb Au Rb Au Rb, ×1, 15.04, +17.5, left the framework
Au K Au Rb Rb Au Rb Rb Au, ×1, 15.08, +20.0, left the framework
Rb Rb Au Rb Au Au K Au Rb, ×1, 15.97, +25.2, left the framework
Rb Au Rb K Au Rb Rb Au Au, ×1, 15.98, +24.9, left the framework
Rb Rb Au Au K Au Rb Au Rb, ×1, 15.75, +21.9, left the framework
Rb Au Au Rb Rb K Rb Au Au, ×1, 14.84, +18.7, left the framework
K Au Au Au Rb Rb Rb Rb Au, ×1, 14.86, +21.7, left the framework
Rb Au Au Rb Rb Au Au K Rb, ×1, 14.67, +6.0, left the framework
Rb Au Au Au Rb Rb Rb K Au, ×1, 15.51, +18.7, left the framework
K Au Au Rb Rb Au Au Rb Rb, ×1, 14.74, +10.1, left the framework
Rb Au Au Rb K Au Rb Au Rb, ×1, 15.12, +18.0, left the framework
Au Au Rb Rb Rb K Rb Au Au, ×1, 14.91, +22.2, left the framework
Rb Au Rb Au K Au Rb Rb Au, ×1, 15.28, +21.6, left the framework
Au Rb Au Rb K Au Rb Rb Au, ×1, 15.04, +21.5, left the framework
Rb Rb Au Au Rb Au Au K Rb, ×1, 14.76, +18.9, left the framework
Rb Au Au Au Rb Rb K Rb Au, ×1, 14.72, +14.7, left the framework
K Au Rb Au Rb Rb Rb Au Au, ×1, 14.61, +21.1, left the framework
K Au Au Rb Rb Au Rb Au Rb, ×1, 15.01, +19.3, left the framework
Rb Rb Au Rb Rb Au K Au Au, ×1, 15.34, +19.0, left the framework
Rb Au Au Rb K Au Au Rb Rb, ×1, 14.83, +6.4, left the framework
K Au Rb Au Rb Au Rb Rb Au, ×1, 15.30, +16.1, left the framework
K Rb Au Au Rb Au Rb Au Rb, ×1, 15.73, +24.8, left the framework
Au Au K Rb Rb Au Rb Rb Au, ×1, 14.84, +25.1, left the framework
Au Rb Au Rb Rb Au Rb K Au, ×1, 14.64, +14.5, left the framework
Rb Au Au Au K Rb Rb Rb Au, ×1, 14.83, +5.3, left the framework
Rb Au Au Rb Rb K Au Rb Au, ×1, 14.58, +13.4, left the framework
Rb Au Rb Au Rb Au K Rb Au, ×1, 15.11, +24.0, left the framework
Au Rb Au Rb Rb Au K Rb Au, ×1, 14.56, +11.1, left the framework
K Au Rb Au Rb Rb Au Rb Au, ×1, 15.27, +25.1, left the framework
Rb Au Au Rb Rb Au K Au Rb, ×1, 14.94, +15.7, left the framework
Rb Au Rb K Au Au Rb Rb Au, ×1, 14.60, +23.6, left the framework
Rb Au Rb Au Rb Rb Au K Au, ×1, 15.92, +24.0, left the framework
Au Rb Au Rb Rb Rb Au K Au, ×1, 15.48, +25.5, left the framework
Rb Au Au Rb Rb Au Rb Au K, ×1, 14.87, +17.7, left the framework
Rb K Au Au Rb Au Rb Rb Au, ×1, 15.41, +16.2, left the framework
Rb Rb Au Au Rb Au Rb Au K, ×1, 15.97, +24.9, left the framework
K Rb Au Rb Au Rb Au Rb Au, ×1, 14.27, +24.0, left the framework
Rb Rb Au Rb Au Au K Rb Au, ×1, 14.72, +17.4, left the framework
Rb Au Au K Rb Au Rb Rb Au, ×1, 14.76, +0.4
Rb Rb Au Au Au Au K Rb Rb, ×1, 15.29, +15.0, left the framework
Rb Rb Au Rb Au Au Rb K Au, ×1, 14.70, +19.1, left the framework
Rb K Rb Au Rb Au Rb Au Au, ×1, 16.79, +25.2, left the framework
K Rb Au Rb Au Au Rb Rb Au, ×1, 15.46, +14.0, left the framework
Rb Au Au K Rb Rb Au Rb Au, ×1, 14.60, +13.2, left the framework
Rb Rb Au Au Rb Au Au Rb K, ×1, 14.81, +24.6, left the framework
Au Rb Au K Rb Au Au Rb Rb, ×1, 15.32, +24.5, left the framework
Rb Rb Rb Rb Au Au Au K Au, ×1, 16.58, +23.6, left the framework
Rb Au Au Rb Rb Au Au Rb K, ×1, 14.77, +3.3, left the framework
Rb Au K Rb Au Rb Rb Au Au, ×1, 14.90, +15.9, left the framework
Rb Au Rb Rb Au K Rb Au Au, ×1, 14.85, +15.2, left the framework
Rb Au Au K Rb Rb Rb Au Au, ×1, 15.05, +17.5, left the framework
K Au Rb Rb Au Au Au Rb Rb, ×1, 15.42, +26.0, left the framework

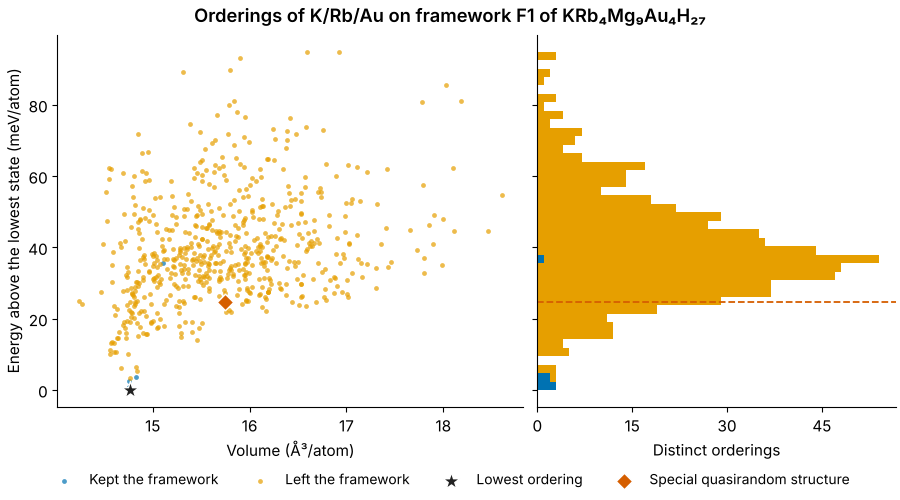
The 630 distinct orderings of K/Rb/Au in the 45-atom cell of framework F1 lie from 0.0 to +94.9 meV/atom once relaxed. The special quasirandom structure lies at +24.8. The mean over all arrangements is +39.5. In 624 the atoms left the framework.
